# Growing a film: the amorphous limit and substrates: Zn5Fe5Co5Br24O3, polymorph F1

The nominal charges in Zn5Fe5Co5Br24O3 are Zn +2, Fe +2, Co +2, Br -1 and O -2.

Five copies of S1, of 126 atoms each, were melted in the learned potential at 2500 K, which is superheated and no melting point, and held there for 8 ps. Each liquid was relaxed as it stood, and also cooled from 1875 to 500 K at 43 K/ps and then relaxed.

To melt it, the crystal was expanded and heated in steps. The slowest element's mean square displacement in each step, as the median of the five, and then in each held liquid over its second half:
```
1200 K  1.75 Å²
1600 K  2.16 Å²
2000 K  3.81 Å²
2500 K  6.99 Å²
in the liquids: 13.4 14.2 8.1 16.9 13.9 Å²
```

Energies in meV/atom at 0 K. Strongest Bragg peak (S1 has 0.93; above 0.5 not counted as a glass). Share of the nominal anions bonded to another one.
```
melt  quench   E - E(S1)  V/V(S1)  Bragg peak  paired anions
   1  at once     +115.7     1.25        0.17           0.00
   2  at once     +113.7     1.23        0.25           0.00
   3  at once     +110.9     1.25        0.13           0.00
   4  at once     +101.7     1.28        0.25           0.00
   5  at once     +122.4     1.23        0.17           0.00
   1  cooled       +89.7     1.36        0.15           0.00
   2  cooled       +77.5     1.32        0.19           0.00
   3  cooled       +83.3     1.29        0.17           0.00
   4  cooled       +82.4     1.31        0.17           0.00
   5  cooled       +82.9     1.28        0.13           0.00
at once: 5 glasses, lowest +101.7, mean +112.9, standard deviation 7.6
cooled: 5 glasses, lowest +77.5, mean +83.2, standard deviation 4.3
```

The samples are small and were cooled in picoseconds, so a real amorphous film would lie lower, and the limit is an upper bound. The standard deviation is between melts, and leaves out the error of the potential. Only lattices were compared, with nothing calculated of the interface or of reactions at it. Matches in large cells often arise by chance.

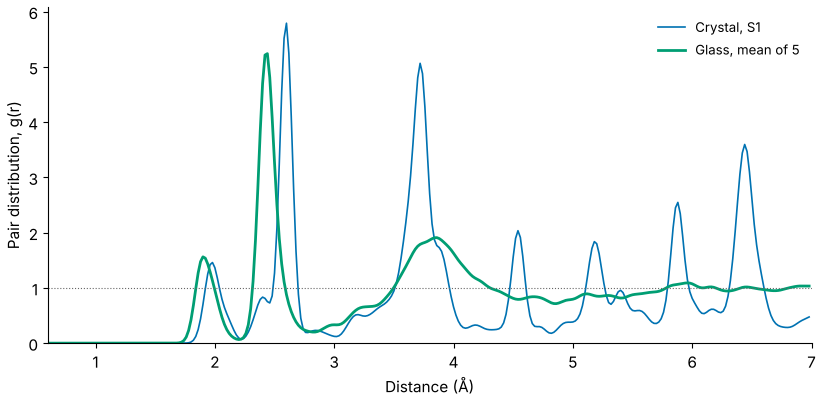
The pair distribution of all atoms in S1 and in the cooled glasses, broadened by 0.05 Å.

Each close polymorph's matches follow. Planes are indexed in the conventional cell on the first line, and a positive strain stretches the film.

```
F1: P1, a b c 6.441 6.449 27.613, angles 86.4 87.4 60.1, from DFT, at this ordering's positions with shared sites taken as one
substrate  face        film plane  cells, film:substrate  area (Å²)  film's strains (%)
ZnO        (0 0 0 1)   (0 0 1)                       1:4       36.2  +0.35 +0.04
CaF2       (1 1 1)     (0 0 1)                       1:3       38.1  +2.96 +2.63
substrates that match: 2 of 29
```

```
F2: P1, a b c 6.433 6.459 27.796, angles 84.2 87.4 60.1, from DFT, at this ordering's positions with shared sites taken as one
substrate  face        film plane  cells, film:substrate  area (Å²)  film's strains (%)
ZnO        (0 0 0 1)   (0 0 1)                       1:4       36.2  +0.45 -0.04
substrates that match: 1 of 29
```

```
F3: P1, a b c 6.436 6.448 27.654, angles 86.6 83.9 60.0, from DFT, at this ordering's positions with shared sites taken as one
substrate  face        film plane  cells, film:substrate  area (Å²)  film's strains (%)
ZnO        (0 0 0 1)   (0 0 1)                       1:4       36.2  +0.42 +0.19
substrates that match: 1 of 29
```

```
S526: P1, a b c 6.440 6.479 27.745, angles 95.4 91.3 119.7, from DFT
substrate  face        film plane  cells, film:substrate  area (Å²)  film's strains (%)
ZnO        (0 0 0 1)   (0 0 1)                       1:4       36.2  +0.34 -0.59
CaF2       (1 1 1)     (0 0 1)                       1:3       38.1  +2.94 +1.99
substrates that match: 2 of 29
```

```
S651: P1, a b c 10.379 11.055 11.058, angles 118.6 107.6 94.0, from DFT
substrate  face        film plane  cells, film:substrate  area (Å²)  film's strains (%)
Pt         (1 1 1)     (1 0 0)                      1:16      106.9  +1.24 -1.64
SiC        (0 0 0 1)   (1 0 0)                      1:13      106.4  +0.98 -1.89
AlN        (0 0 0 1)   (1 0 0)                      1:13      108.3  +1.89 -1.02
ZnO        (0 0 0 1)   (1 0 0)                      1:12      108.5  +1.97 -0.93
SrTiO3     (1 1 1)     (1 0 0)                       1:4      105.2  +0.43 -2.43
InP        (1 1 1)     (1 0 0)                       1:7      105.0  +0.34 -2.52
substrates that match: 8 of 29, the first 6 shown
```

```
S533: P1, a b c 6.438 6.465 27.680, angles 85.5 87.8 60.3, from DFT
substrate  face        film plane  cells, film:substrate  area (Å²)  film's strains (%)
ZnO        (0 0 0 1)   (0 0 1)                       1:4       36.2  +0.40 -0.41
substrates that match: 1 of 29
```

```
S510: P1, a b c 6.447 6.449 27.795, angles 85.7 87.5 60.1, from DFT
substrate  face        film plane  cells, film:substrate  area (Å²)  film's strains (%)
ZnO        (0 0 0 1)   (0 0 1)                       1:4       36.2  +0.26 +0.05
CaF2       (1 1 1)     (0 0 1)                       1:3       38.1  +2.86 +2.64
substrates that match: 2 of 29
```

```
S513: P1, a b c 6.452 6.458 27.808, angles 91.7 92.5 120.0, from DFT
substrate  face        film plane  cells, film:substrate  area (Å²)  film's strains (%)
ZnO        (0 0 0 1)   (0 0 1)                       1:4       36.2  +0.15 +0.01
CaF2       (1 1 1)     (0 0 1)                       1:3       38.1  +2.74 +2.60
substrates that match: 2 of 29
```

```
S470: P1, a b c 6.444 6.445 28.292, angles 85.2 87.9 60.1, from DFT
substrate  face        film plane  cells, film:substrate  area (Å²)  film's strains (%)
ZnO        (0 0 0 1)   (0 0 1)                       1:4       36.2  +0.34 +0.05
CaF2       (1 1 1)     (0 0 1)                       1:3       38.1  +2.94 +2.64
substrates that match: 2 of 29
```

Those substrates' conventional cells, in Å, as relaxed in r²SCAN+rVV10:
```
ZnO      P6_3mc    3.231 3.231 5.201
CaF2     Fm-3m     5.413 5.413 5.413
Pt       Fm-3m     3.929 3.929 3.929
SiC      P6_3mc    3.074 3.074 10.063
AlN      P6_3mc    3.101 3.101 4.969
SrTiO3   Pm-3m     3.897 3.897 3.897
InP      F-43m     5.887 5.887 5.887
```
